# Local structure and the atoms' vibrations: Si3SnHgSe9, polymorph S58

The nominal charges in Si3SnHgSe9 are Si +4, Sn +4, Hg +2 and Se -2.

The phonons here are calculated in the learned interatomic potential that was used for the structure search.

Total scattering and X-ray absorption fine structure see distances between atoms, blurred by vibration. Neighbours tend to move together, so the blur is less than their separate motions would give. For two atoms joined by the unit vector d, the mean square relative displacement is σ² = d·U₁·d + d·U₂·d − 2⟨(d·u₁)(d·u₂)⟩, where U is an atom's own mean square displacement and the last term is summed over all the phonons with their phases.

## Polymorph S58

The phonons are the learned potential's, from a supercell of 1624 atoms and a mesh of 12×12×4 wave vectors. Distances are those of its static structure, with no thermal expansion.

### Near contacts

Each row is a set of contacts that symmetry makes equal, in the first shell of its two elements. Two elements are listed if their shortest distance is within 1.25 times the larger of their nearest-neighbour distances. A shell ends at the widest gap in their distances that begins within 1.35 times the shortest. σ² is in Å². The last column is the share of the two atoms' separate motion at 300 K that their moving together removes.

| Pair | Length (Å) | In the primitive cell | σ² at 20 K | σ² at 100 K | σ² at 200 K | σ² at 300 K | σ² at 450 K | σ² at 600 K | Correlation |
| --- | --- | --- | --- | --- | --- | --- | --- | --- | --- |
| Si–Se | 2.210 | 1 | 0.0018 | 0.0019 | 0.0021 | 0.0025 | 0.0033 | 0.0042 | 89% |
| Si–Se | 2.216 | 1 | 0.0019 | 0.0019 | 0.0022 | 0.0026 | 0.0034 | 0.0043 | 89% |
| Si–Se | 2.259 | 1 | 0.0020 | 0.0020 | 0.0023 | 0.0028 | 0.0036 | 0.0046 | 90% |
| Si–Se | 2.262 | 1 | 0.0020 | 0.0020 | 0.0023 | 0.0028 | 0.0037 | 0.0047 | 90% |
| Si–Se | 2.263 | 1 | 0.0020 | 0.0020 | 0.0023 | 0.0028 | 0.0037 | 0.0047 | 90% |
| Si–Se | 2.263 | 1 | 0.0020 | 0.0021 | 0.0024 | 0.0029 | 0.0039 | 0.0049 | 87% |
| Si–Se | 2.267 | 1 | 0.0020 | 0.0021 | 0.0025 | 0.0030 | 0.0040 | 0.0051 | 86% |
| Si–Se | 2.272 | 1 | 0.0020 | 0.0021 | 0.0024 | 0.0029 | 0.0039 | 0.0049 | 89% |
| Si–Se | 2.276 | 1 | 0.0021 | 0.0021 | 0.0025 | 0.0030 | 0.0040 | 0.0051 | 90% |
| Si–Se | 2.277 | 1 | 0.0020 | 0.0021 | 0.0024 | 0.0029 | 0.0039 | 0.0049 | 87% |
| Si–Se | 2.278 | 1 | 0.0020 | 0.0021 | 0.0024 | 0.0030 | 0.0040 | 0.0050 | 89% |
| Si–Se | 2.279 | 1 | 0.0021 | 0.0021 | 0.0024 | 0.0030 | 0.0040 | 0.0051 | 88% |
| Si–Se | 2.281 | 1 | 0.0021 | 0.0021 | 0.0024 | 0.0030 | 0.0040 | 0.0051 | 87% |
| Si–Se | 2.281 | 1 | 0.0021 | 0.0021 | 0.0025 | 0.0030 | 0.0040 | 0.0051 | 89% |
| Si–Se | 2.284 | 1 | 0.0021 | 0.0021 | 0.0025 | 0.0030 | 0.0040 | 0.0052 | 90% |
| Si–Se | 2.284 | 1 | 0.0021 | 0.0021 | 0.0025 | 0.0030 | 0.0041 | 0.0052 | 89% |
| Si–Se | 2.287 | 1 | 0.0020 | 0.0021 | 0.0024 | 0.0030 | 0.0040 | 0.0051 | 88% |
| Si–Se | 2.288 | 1 | 0.0021 | 0.0021 | 0.0025 | 0.0030 | 0.0041 | 0.0052 | 88% |
| Si–Se | 2.291 | 1 | 0.0021 | 0.0022 | 0.0025 | 0.0031 | 0.0041 | 0.0053 | 89% |
| Si–Se | 2.302 | 1 | 0.0021 | 0.0022 | 0.0025 | 0.0031 | 0.0042 | 0.0053 | 87% |
| Si–Se | 2.313 | 1 | 0.0022 | 0.0023 | 0.0027 | 0.0033 | 0.0045 | 0.0057 | 87% |
| Si–Se | 2.316 | 1 | 0.0022 | 0.0023 | 0.0027 | 0.0034 | 0.0046 | 0.0058 | 88% |
| Si–Se | 2.317 | 1 | 0.0022 | 0.0023 | 0.0027 | 0.0034 | 0.0046 | 0.0059 | 85% |
| Si–Se | 2.328 | 1 | 0.0022 | 0.0023 | 0.0027 | 0.0034 | 0.0046 | 0.0059 | 85% |
| Sn–Se | 2.502 | 1 | 0.0014 | 0.0016 | 0.0021 | 0.0028 | 0.0040 | 0.0052 | 91% |
| Sn–Se | 2.521 | 1 | 0.0015 | 0.0017 | 0.0023 | 0.0031 | 0.0044 | 0.0057 | 90% |
| Sn–Se | 2.537 | 1 | 0.0015 | 0.0017 | 0.0023 | 0.0032 | 0.0045 | 0.0059 | 87% |
| Sn–Se | 2.541 | 1 | 0.0016 | 0.0017 | 0.0024 | 0.0032 | 0.0046 | 0.0060 | 89% |
| Sn–Se | 2.543 | 1 | 0.0016 | 0.0017 | 0.0024 | 0.0032 | 0.0046 | 0.0060 | 87% |
| Sn–Se | 2.549 | 1 | 0.0016 | 0.0018 | 0.0025 | 0.0033 | 0.0048 | 0.0063 | 88% |
| Sn–Se | 2.554 | 1 | 0.0016 | 0.0018 | 0.0025 | 0.0034 | 0.0048 | 0.0063 | 89% |
| Sn–Se | 2.562 | 1 | 0.0016 | 0.0018 | 0.0026 | 0.0035 | 0.0050 | 0.0066 | 88% |
| Hg–Se | 2.549 | 1 | 0.0017 | 0.0022 | 0.0035 | 0.0049 | 0.0072 | 0.0095 | 84% |
| Hg–Se | 2.549 | 1 | 0.0016 | 0.0021 | 0.0034 | 0.0048 | 0.0069 | 0.0092 | 87% |
| Hg–Se | 2.551 | 1 | 0.0016 | 0.0022 | 0.0034 | 0.0048 | 0.0070 | 0.0092 | 87% |
| Hg–Se | 2.577 | 1 | 0.0018 | 0.0023 | 0.0038 | 0.0054 | 0.0078 | 0.0104 | 80% |
| Hg–Se | 2.788 | 1 | 0.0031 | 0.0063 | 0.0117 | 0.0172 | 0.0256 | 0.0341 | 73% |
| Hg–Se | 2.795 | 1 | 0.0030 | 0.0061 | 0.0112 | 0.0166 | 0.0246 | 0.0328 | 66% |
| Hg–Se | 2.853 | 1 | 0.0037 | 0.0093 | 0.0175 | 0.0260 | 0.0388 | 0.0516 | 48% |
| Hg–Se | 2.962 | 1 | 0.0048 | 0.0137 | 0.0263 | 0.0392 | 0.0586 | 0.0781 | 32% |

Where a shell is narrow, a measurement sees its thermal σ² and the static variance of its lengths added together. By kind, and split at any gap of over 0.2 Å, these are:

| Pair | Contacts in the primitive cell | Mean length (Å) | Static variance (Å²) | Thermal σ² at 20 K (Å²) | At 300 K | Range of lengths (Å) | Range of σ² at 300 K |
| --- | --- | --- | --- | --- | --- | --- | --- |
| Si–Se | 24 | 2.279 | 0.0007 | 0.0020 | 0.0030 | 2.210 to 2.328 | 0.0025 to 0.0034 |
| Sn–Se | 8 | 2.539 | 0.0003 | 0.0015 | 0.0032 | 2.502 to 2.562 | 0.0028 to 0.0035 |
| Hg–Se from 2.55 Å | 4 | 2.556 | 0.0001 | 0.0017 | 0.0050 | 2.549 to 2.577 | 0.0048 to 0.0054 |
| Hg–Se from 2.79 Å | 4 | 2.849 | 0.0049 | 0.0037 | 0.0247 | 2.788 to 2.962 | 0.0166 to 0.0392 |

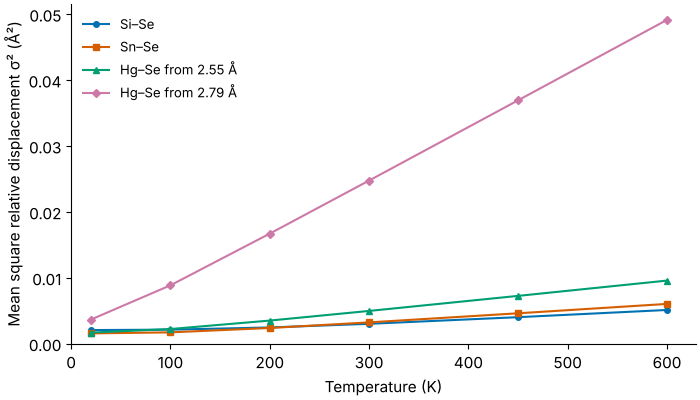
The mean σ² of each kind of near contact in S58. A stiff bond has a small value that rises slowly.

### Pair distribution

Every pair within 13.5 Å adds a Gaussian of variance σ² at its distance. With ρᵢⱼ(r) the pairs of two elements per Å and per atom, each counted from both of its atoms, ρ the atoms per Å³ and w an element's weight, G(r) = Σ wᵢ·wⱼ·ρᵢⱼ(r)/(⟨w⟩²·r) − 4πr·ρ. Here ρ = 1/26.596. For X-rays w is taken as the atomic number, and for neutrons it is the natural element's scattering length in pymatgen's table. At 300 K, in 1/Å²:

| r (Å) | X-rays | neutrons |
| --- | --- | --- |
| 1.20 | −0.57 | −0.57 |
| 1.30 | −0.61 | −0.61 |
| 1.40 | −0.66 | −0.66 |
| 1.50 | −0.71 | −0.71 |
| 1.60 | −0.76 | −0.76 |
| 1.70 | −0.80 | −0.80 |
| 1.80 | −0.85 | −0.85 |
| 1.90 | −0.90 | −0.90 |
| 2.00 | −0.94 | −0.94 |
| 2.10 | −0.96 | −0.95 |
| 2.20 | −0.14 | 0.30 |
| 2.30 | 0.80 | 1.72 |
| 2.40 | −0.57 | −0.52 |
| 2.50 | 1.80 | 0.89 |
| 2.60 | 1.41 | 0.66 |
| 2.70 | −0.59 | −0.74 |
| 2.80 | −0.72 | −0.84 |
| 2.90 | −0.85 | −0.93 |
| 3.00 | −1.07 | −1.09 |
| 3.10 | −1.24 | −1.25 |
| 3.20 | −1.25 | −1.25 |
| 3.30 | −1.09 | −1.06 |
| 3.40 | −0.68 | −0.58 |
| 3.50 | 0.04 | 0.26 |
| 3.60 | 0.80 | 1.08 |
| 3.70 | 1.58 | 1.88 |
| 3.80 | 2.18 | 2.46 |
| 3.90 | 2.13 | 2.32 |
| 4.00 | 1.43 | 1.50 |
| 4.10 | 0.95 | 0.94 |
| 4.20 | 0.73 | 0.67 |
| 4.30 | 0.66 | 0.56 |
| 4.40 | 0.67 | 0.61 |
| 4.50 | 0.55 | 0.54 |
| 4.60 | 0.13 | 0.18 |
| 4.70 | −0.39 | −0.31 |
| 4.80 | −0.83 | −0.77 |
| 4.90 | −1.11 | −1.08 |
| 5.00 | −1.25 | −1.22 |
| 5.10 | −1.29 | −1.26 |
| 5.20 | −1.24 | −1.22 |
| 5.30 | −1.10 | −1.08 |
| 5.40 | −0.87 | −0.85 |
| 5.50 | −0.59 | −0.57 |
| 5.60 | −0.28 | −0.32 |
| 5.70 | 0.02 | −0.14 |
| 5.80 | 0.26 | 0.00 |
| 5.90 | 0.24 | −0.02 |
| 6.00 | −0.09 | −0.27 |
| 6.10 | −0.42 | −0.55 |
| 6.20 | −0.56 | −0.65 |
| 6.30 | −0.42 | −0.45 |
| 6.40 | 0.12 | 0.13 |
| 6.50 | 1.11 | 1.13 |
| 6.60 | 2.17 | 2.17 |
| 6.70 | 2.47 | 2.46 |
| 6.80 | 1.82 | 1.84 |
| 6.90 | 0.94 | 1.02 |
| 7.00 | 0.39 | 0.50 |
| 7.10 | 0.13 | 0.22 |
| 7.20 | −0.13 | −0.08 |
| 7.30 | −0.49 | −0.46 |
| 7.40 | −0.79 | −0.77 |
| 7.50 | −0.82 | −0.79 |
| 7.60 | −0.55 | −0.50 |
| 7.70 | −0.16 | −0.12 |
| 7.80 | 0.16 | 0.18 |
| 7.90 | 0.32 | 0.31 |
| 8.00 | 0.28 | 0.24 |

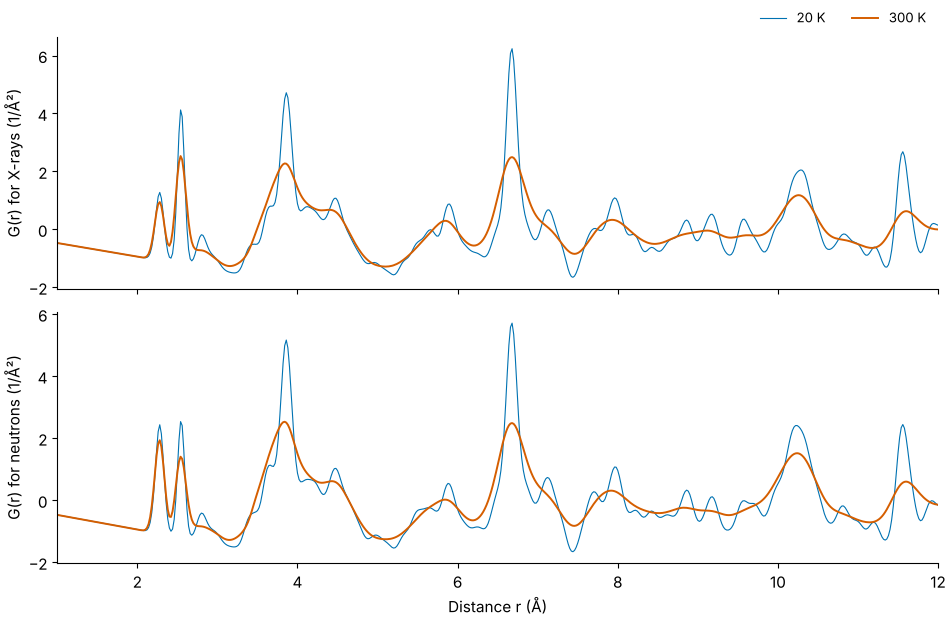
The reduced pair distribution function of S58 at 20 and 300 K, weighted for X-rays and for neutrons. The peaks' widths come from harmonic vibration alone, with no instrument's blur.

### Kinetic energies and isotopes

An atom's kinetic energy K is half of its share of every mode's energy, and its mean force constant is its mass times its mean square angular frequency. K exceeds the classical 3kT/2 by an amount that, when hot, goes as the force constant over the mass, so among one element's sites the stiffest draws the heavy isotopes most. Modes too soft to count elsewhere are given their classical energy here. For a nominal isotope one unit heavier than the element's mean mass m, whether or not it has one, ln β = (K/kT − 3/2)/(m + 1), to first order in the mass. For the first site below at 300 K that is (49.718/25.852 − 1.5)/(28.09 + 1) = 14.55×10⁻³. Between two phases at equilibrium the difference of their 1000 ln β is the vibrational part of the fractionation, per thousand. In the heaviest elements the nucleus's size matters more.

| Element | Atoms | Nearest neighbour (Å) | K at 20 K (meV) | K at 300 K | K at 600 K | Force constant (N/m) | 1000 ln β at 300 K | At 600 K |
| --- | --- | --- | --- | --- | --- | --- | --- | --- |
| Si | 1 | 2.263 | 34.822 | 49.718 | 83.310 | 261 | 14.55 | 3.83 |
| Si | 1 | 2.262 | 34.879 | 49.711 | 83.303 | 260 | 14.54 | 3.82 |
| Si | 1 | 2.276 | 34.521 | 49.482 | 83.176 | 255 | 14.24 | 3.74 |
| Si | 1 | 2.259 | 35.000 | 49.832 | 83.374 | 264 | 14.70 | 3.87 |
| Si | 1 | 2.216 | 34.667 | 49.636 | 83.269 | 259 | 14.44 | 3.80 |
| Si | 1 | 2.210 | 35.059 | 49.882 | 83.408 | 266 | 14.77 | 3.89 |
| Se | 1 | 2.284 | 13.056 | 40.813 | 78.596 | 131 | 0.98 | 0.25 |
| Se | 1 | 2.277 | 12.999 | 40.802 | 78.591 | 131 | 0.98 | 0.25 |
| Se | 1 | 2.279 | 12.991 | 40.816 | 78.598 | 131 | 0.99 | 0.25 |
| Se | 1 | 2.276 | 13.394 | 41.015 | 78.706 | 145 | 1.08 | 0.28 |
| Se | 1 | 2.272 | 13.349 | 40.965 | 78.676 | 141 | 1.06 | 0.27 |
| Se | 1 | 2.263 | 13.322 | 41.069 | 78.737 | 149 | 1.11 | 0.29 |
| Se | 1 | 2.281 | 12.936 | 40.757 | 78.567 | 128 | 0.96 | 0.24 |
| Se | 1 | 2.281 | 12.992 | 40.786 | 78.582 | 129 | 0.97 | 0.25 |
| Se | 1 | 2.284 | 13.109 | 40.803 | 78.590 | 130 | 0.98 | 0.25 |
| Se | 1 | 2.267 | 14.252 | 40.918 | 78.648 | 138 | 1.04 | 0.26 |
| Se | 1 | 2.216 | 13.348 | 40.930 | 78.661 | 140 | 1.04 | 0.27 |
| Se | 1 | 2.302 | 14.681 | 41.181 | 78.788 | 156 | 1.16 | 0.30 |
| Se | 1 | 2.278 | 13.182 | 40.877 | 78.629 | 135 | 1.02 | 0.26 |
| Se | 1 | 2.259 | 13.369 | 41.073 | 78.739 | 150 | 1.11 | 0.29 |
| Se | 1 | 2.262 | 13.616 | 41.111 | 78.758 | 152 | 1.13 | 0.29 |
| Se | 1 | 2.210 | 13.287 | 40.935 | 78.665 | 140 | 1.04 | 0.27 |
| Se | 1 | 2.287 | 14.547 | 41.201 | 78.801 | 157 | 1.17 | 0.30 |
| Se | 1 | 2.263 | 14.493 | 41.036 | 78.710 | 146 | 1.09 | 0.28 |
| Sn | 1 | 2.502 | 13.615 | 40.901 | 78.635 | 204 | 0.69 | 0.17 |
| Sn | 1 | 2.521 | 13.621 | 40.900 | 78.634 | 204 | 0.69 | 0.17 |
| Hg | 1 | 2.549 | 6.284 | 39.304 | 77.822 | 85 | 0.10 | 0.03 |
| Hg | 1 | 2.551 | 6.200 | 39.277 | 77.808 | 80 | 0.10 | 0.02 |

## Limits

As a test, six supercells were drawn from the harmonic phonons' own distribution of displacements, with zero-point motion. This is the rms force that the harmonic constants miss in them, as a share of the whole, at the first of 100, 300 and 600 K where it passes 40%. The test's supercell is smaller than the phonons', and has harmonic constants of its own. A large share need not shift an element's mean frequency much.

| T (K) | All atoms of S58 | Si | Se | Sn | Hg |
| --- | --- | --- | --- | --- | --- |
| 300 | 24% | 21% | 24% | 21% | 44% |

The motion is harmonic, so the peaks are symmetric. These values have no error bar of their own. With the force constants interpolated between the supercell's own wave vectors, S58 has imaginary modes down to 0.56i THz, which are left out of any sum that meets them. At q = (−1/8, −1/8, 1/8) in the conventional cell's reciprocal axes, interpolation gives 0.56i THz, and a supercell that holds that wave vector gives 0.34 THz. So that mode is an artefact of the interpolation. False softness tends to overstate the atoms' thermal motion, and makes other values that hang on the lowest modes less sure. For Hg in S58 44% of the rms force isn't harmonic at 300 K, so that element's motion is rough from there. No separate long-range electric term is added to the phonons, so the splitting of longitudinal from transverse optical modes is missing at Γ and rough near it. Neutrons are strongly absorbed by natural Hg, and that absorption is left out.
